# The orderings of Na4Tl2Zn12Ag3Hg3Au36 on framework F2

The nominal charges in Na4Tl2Zn12Ag3Hg3Au36 are Na +1, Tl +1, Zn +2, Ag +1, Hg +1 and Au -1. This lists ways in which its elements can be arranged on one framework, each relaxed, atoms and cell together. These energies come from a learned interatomic potential, not from DFT, and are for static structures at zero pressure.

Framework F2 was taken from state S348. In its cell of 60 atoms, Na, Zn, Ag, Hg and Tl share sites, which gives 749592043200 arrangements. With the shared sites taken as alike it has space group P1, and 1 symmetry operations map the cell on itself. 1890 distinct ones were relaxed. A lattice cluster expansion proposed most of them, by importance sampling, but every energy is the potential's own.

The mean cell, in Å and degrees: a 9.786, b 10.354, c 10.530, α 84.8, β 74.6, γ 78.2
Its other atoms, in fractional coordinates:
Au 0.078 0.664 0.344
Au 0.257 0.998 0.003
Au 0.181 0.467 0.143
Au 0.151 0.194 0.205
Au 0.849 0.302 0.309
Au 0.485 0.364 0.037
Au 0.251 0.498 0.509
Au 0.423 0.836 0.172
Au 0.349 0.302 0.310
Au 0.317 0.028 0.371
Au 0.015 0.135 0.476
Au 0.652 0.195 0.205
Au 0.416 0.334 0.676
Au 0.585 0.665 0.340
Au 0.515 0.134 0.476
Au 0.482 0.859 0.541
Au 0.184 0.968 0.646
Au 0.820 0.029 0.371
Au 0.587 0.168 0.840
Au 0.747 0.498 0.508
Au 0.682 0.967 0.644
Au 0.647 0.695 0.706
Au 0.215 0.734 0.075
Au 0.987 0.864 0.537
Au 0.750 0.999 0.009
Au 0.916 0.331 0.677
Au 0.850 0.802 0.810
Au 0.819 0.529 0.872
Au 0.517 0.637 0.976
Au 0.154 0.697 0.706
Au 0.911 0.829 0.178
Au 0.084 0.165 0.842
Au 0.015 0.632 0.977
Au 0.985 0.361 0.037
Au 0.683 0.468 0.144
Au 0.320 0.530 0.870
The shared sites:
1 0.281 0.268 0.944
2 0.050 0.396 0.406
3 0.949 0.102 0.111
4 0.382 0.566 0.236
5 0.449 0.104 0.112
6 0.218 0.229 0.572
7 0.118 0.932 0.272
8 0.552 0.393 0.403
9 0.615 0.935 0.279
10 0.388 0.065 0.737
11 0.281 0.768 0.443
12 0.719 0.229 0.571
13 0.782 0.768 0.447
14 0.558 0.898 0.905
15 0.451 0.597 0.607
16 0.887 0.062 0.737
17 0.949 0.601 0.611
18 0.720 0.727 0.069
19 0.617 0.436 0.778
20 0.049 0.895 0.910
21 0.114 0.438 0.779
22 0.885 0.561 0.236
23 0.782 0.268 0.945
24 0.350 0.796 0.811

Each line gives the elements on the shared sites in that order, the space group before relaxing if it isn't P1, the number of arrangements that symmetry makes the same as this one, the relaxed volume in Å³/atom, and the energy in meV per atom above the lowest state of Na4Tl2Zn12Ag3Hg3Au36 that the search found. These are the 100 lowest of the 1890, in no order.

Zn Zn Ag Tl Zn Zn Na Na Zn Zn Na Hg Zn Zn Tl Ag Zn Zn Na Hg Zn Zn Hg Ag, ×1, 16.71, +2.6
Zn Zn Ag Hg Zn Zn Ag Na Zn Zn Na Hg Zn Zn Tl Na Zn Zn Na Hg Zn Zn Tl Ag, ×1, 16.70, +2.7
Zn Zn Ag Na Zn Zn Ag Tl Zn Zn Hg Na Zn Zn Na Hg Zn Zn Tl Na Zn Zn Ag Hg, ×1, 16.71, +2.7
Zn Zn Hg Na Zn Zn Na Tl Zn Zn Hg Na Zn Zn Na Hg Zn Zn Tl Ag Zn Zn Ag Ag, ×1, 16.70, +2.6
Zn Zn Hg Na Zn Zn Ag Tl Zn Zn Tl Na Zn Zn Na Hg Zn Zn Hg Na Zn Zn Ag Ag, ×1, 16.70, +2.5
Zn Zn Hg Na Zn Zn Na Tl Zn Zn Hg Na Zn Zn Ag Tl Zn Zn Hg Na Zn Zn Ag Ag, ×1, 16.69, +2.8
Zn Zn Hg Ag Zn Zn Ag Hg Zn Zn Ag Na Zn Zn Na Tl Zn Zn Tl Na Zn Zn Na Hg, ×1, 16.71, +2.9
Zn Zn Tl Na Zn Zn Na Tl Zn Zn Hg Na Zn Zn Ag Hg Zn Zn Hg Na Zn Zn Ag Ag, ×1, 16.69, +2.3
Zn Zn Na Na Zn Zn Hg Ag Zn Zn Ag Tl Zn Zn Hg Na Zn Zn Na Hg Zn Zn Tl Ag, ×1, 16.71, +2.3
Zn Zn Tl Na Zn Zn Na Hg Zn Zn Hg Na Zn Zn Ag Tl Zn Zn Hg Ag Zn Zn Na Ag, ×1, 16.69, +2.3
Zn Zn Hg Na Zn Zn Na Hg Zn Zn Tl Na Zn Zn Ag Tl Zn Zn Hg Ag Zn Zn Na Ag, ×1, 16.69, +2.0
Zn Zn Na Na Zn Zn Tl Ag Zn Zn Na Tl Zn Zn Hg Na Zn Zn Ag Hg Zn Zn Hg Ag, ×1, 16.70, +2.7
Zn Zn Na Ag Zn Zn Hg Ag Zn Zn Na Tl Zn Zn Hg Na Zn Zn Na Hg Zn Zn Tl Ag, ×1, 16.70, +2.0
Zn Zn Hg Na Zn Zn Ag Hg Zn Zn Hg Na Zn Zn Ag Tl Zn Zn Tl Na Zn Zn Na Ag, ×1, 16.70, +1.8
Zn Zn Tl Na Zn Zn Ag Hg Zn Zn Hg Na Zn Zn Ag Hg Zn Zn Tl Na Zn Zn Na Ag, ×1, 16.70, +1.9
Zn Zn Hg Na Zn Zn Ag Tl Zn Zn Hg Na Zn Zn Ag Tl Zn Zn Hg Na Zn Zn Na Ag, ×1, 16.70, +2.5
Zn Zn Hg Na Zn Zn Ag Tl Zn Zn Hg Na Zn Zn Na Hg Zn Zn Tl Ag Zn Zn Na Ag, ×1, 16.71, +2.6
Zn Zn Hg Na Zn Zn Na Tl Zn Zn Hg Na Zn Zn Ag Hg Zn Zn Tl Ag Zn Zn Na Ag, ×1, 16.69, +2.3
Zn Zn Hg Na Zn Zn Ag Hg Zn Zn Hg Na Zn Zn Na Tl Zn Zn Tl Na Zn Zn Ag Ag, ×1, 16.70, +3.0
Zn Zn Na Na Zn Zn Tl Ag Zn Zn Na Hg Zn Zn Hg Na Zn Zn Ag Hg Zn Zn Tl Ag, ×1, 16.70, +2.5
Zn Zn Hg Na Zn Zn Na Hg Zn Zn Tl Na Zn Zn Ag Hg Zn Zn Tl Na Zn Zn Ag Ag, ×1, 16.69, +2.2
Zn Zn Tl Na Zn Zn Na Hg Zn Zn Hg Na Zn Zn Ag Hg Zn Zn Tl Na Zn Zn Ag Ag, ×1, 16.69, +2.3
Zn Zn Hg Na Zn Zn Na Hg Zn Zn Hg Na Zn Zn Ag Tl Zn Zn Tl Na Zn Zn Ag Ag, ×1, 16.69, +2.8
Zn Zn Na Na Zn Zn Hg Ag Zn Zn Na Hg Zn Zn Tl Na Zn Zn Ag Hg Zn Zn Tl Ag, ×1, 16.70, +2.6
Zn Zn Na Tl Zn Zn Hg Na Zn Zn Na Ag Zn Zn Hg Na Zn Zn Ag Tl Zn Zn Hg Ag, ×1, 16.70, +3.0
Zn Zn Hg Na Zn Zn Na Tl Zn Zn Tl Ag Zn Zn Na Hg Zn Zn Hg Ag Zn Zn Na Ag, ×1, 16.70, +2.5
Zn Zn Ag Hg Zn Zn Ag Na Zn Zn Na Tl Zn Zn Tl Na Zn Zn Na Hg Zn Zn Hg Ag, ×1, 16.71, +2.4
Zn Zn Ag Hg Zn Zn Na Ag Zn Zn Na Tl Zn Zn Hg Na Zn Zn Na Hg Zn Zn Tl Ag, ×1, 16.71, +2.5
Zn Zn Na Hg Zn Zn Na Ag Zn Zn Ag Hg Zn Zn Hg Na Zn Zn Na Tl Zn Zn Tl Ag, ×1, 16.71, +2.3
Zn Zn Ag Na Zn Zn Ag Hg Zn Zn Hg Na Zn Zn Na Tl Zn Zn Tl Na Zn Zn Ag Hg, ×1, 16.70, +2.9
Zn Zn Ag Na Zn Zn Hg Ag Zn Zn Na Hg Zn Zn Tl Na Zn Zn Na Hg Zn Zn Tl Ag, ×1, 16.70, +2.4
Zn Zn Ag Na Zn Zn Ag Hg Zn Zn Tl Na Zn Zn Na Hg Zn Zn Tl Na Zn Zn Ag Hg, ×1, 16.70, +2.6
Zn Zn Na Na Zn Zn Tl Ag Zn Zn Na Hg Zn Zn Hg Ag Zn Zn Na Hg Zn Zn Tl Ag, ×1, 16.70, +2.7
Zn Zn Tl Na Zn Zn Na Hg Zn Zn Tl Na Zn Zn Ag Hg Zn Zn Hg Na Zn Zn Ag Ag, ×1, 16.69, +1.7
Zn Zn Hg Na Zn Zn Na Hg Zn Zn Tl Na Zn Zn Ag Tl Zn Zn Hg Na Zn Zn Ag Ag, ×1, 16.69, +2.3
Zn Zn Na Tl Zn Zn Na Ag Zn Zn Na Hg Zn Zn Hg Ag Zn Zn Na Hg Zn Zn Tl Ag, ×1, 16.71, +2.8
Zn Zn Hg Na Zn Zn Na Hg Zn Zn Tl Na Zn Zn Na Hg Zn Zn Tl Ag Zn Zn Ag Ag, ×1, 16.70, +2.6
Zn Zn Na Hg Zn Zn Ag Na Zn Zn Ag Tl Zn Zn Hg Na Zn Zn Na Hg Zn Zn Tl Ag, ×1, 16.71, +2.3
Zn Zn Hg Na Zn Zn Na Tl Zn Zn Hg Na Zn Zn Ag Tl Zn Zn Hg Ag Zn Zn Na Ag, ×1, 16.69, +2.3
Zn Zn Hg Na Zn Zn Na Tl Zn Zn Tl Na Zn Zn Ag Hg Zn Zn Hg Ag Zn Zn Na Ag, ×1, 16.69, +2.1
Zn Zn Tl Na Zn Zn Na Tl Zn Zn Hg Na Zn Zn Ag Hg Zn Zn Hg Ag Zn Zn Na Ag, ×1, 16.69, +2.6
Zn Zn Tl Na Zn Zn Na Hg Zn Zn Hg Na Zn Zn Ag Hg Zn Zn Tl Ag Zn Zn Na Ag, ×1, 16.69, +2.3
Zn Zn Hg Na Zn Zn Na Hg Zn Zn Tl Na Zn Zn Ag Hg Zn Zn Tl Ag Zn Zn Na Ag, ×1, 16.69, +1.9
Zn Zn Hg Na Zn Zn Ag Hg Zn Zn Hg Na Zn Zn Na Tl Zn Zn Tl Ag Zn Zn Na Ag, ×1, 16.71, +2.8
Zn Zn Hg Na Zn Zn Ag Hg Zn Zn Tl Na Zn Zn Na Hg Zn Zn Tl Ag Zn Zn Na Ag, ×1, 16.70, +2.8
Zn Zn Hg Na Zn Zn Na Hg Zn Zn Hg Na Zn Zn Ag Tl Zn Zn Tl Ag Zn Zn Na Ag, ×1, 16.70, +1.9
Zn Zn Na Tl Zn Zn Hg Na Zn Zn Na Tl Zn Zn Hg Ag Zn Zn Na Ag Zn Zn Hg Ag, ×1, 16.70, +2.1
Zn Zn Hg Na Zn Zn Ag Hg Zn Zn Tl Na Zn Zn Ag Tl Zn Zn Hg Na Zn Zn Na Ag, ×1, 16.69, +2.4
Zn Zn Ag Tl Zn Zn Na Na Zn Zn Na Hg Zn Zn Tl Na Zn Zn Ag Hg Zn Zn Hg Ag, ×1, 16.70, +2.9
Zn Zn Ag Tl Zn Zn Na Na Zn Zn Ag Hg Zn Zn Hg Na Zn Zn Na Hg Zn Zn Tl Ag, ×1, 16.70, +2.9
Zn Zn Na Hg Zn Zn Ag Na Zn Zn Na Tl Zn Zn Hg Ag Zn Zn Na Tl Zn Zn Hg Ag, ×1, 16.70, +3.0
Zn Zn Tl Ag Zn Zn Na Hg Zn Zn Ag Na Zn Zn Ag Tl Zn Zn Hg Na Zn Zn Na Hg, ×1, 16.71, +3.0
Zn Zn Na Hg Zn Zn Na Na Zn Zn Ag Tl Zn Zn Hg Ag Zn Zn Na Hg Zn Zn Tl Ag, ×1, 16.70, +2.9
Zn Zn Ag Na Zn Zn Ag Tl Zn Zn Tl Na Zn Zn Na Hg Zn Zn Hg Na Zn Zn Ag Hg, ×1, 16.70, +2.6
Zn Zn Na Tl Zn Zn Ag Ag Zn Zn Na Hg Zn Zn Hg Na Zn Zn Na Hg Zn Zn Tl Ag, ×1, 16.70, +2.8
Zn Zn Na Na Zn Zn Hg Ag Zn Zn Na Hg Zn Zn Hg Na Zn Zn Ag Tl Zn Zn Tl Ag, ×1, 16.70, +2.1
Zn Zn Hg Na Zn Zn Na Hg Zn Zn Hg Ag Zn Zn Ag Tl Zn Zn Tl Na Zn Zn Na Ag, ×1, 16.69, +2.6
Zn Zn Na Tl Zn Zn Ag Na Zn Zn Ag Tl Zn Zn Hg Na Zn Zn Na Hg Zn Zn Hg Ag, ×1, 16.70, +2.8
Zn Zn Na Ag Zn Zn Hg Ag Zn Zn Na Hg Zn Zn Tl Na Zn Zn Na Tl Zn Zn Hg Ag, ×1, 16.70, +2.7
Zn Zn Na Ag Zn Zn Tl Ag Zn Zn Na Hg Zn Zn Hg Na Zn Zn Na Hg Zn Zn Tl Ag, ×1, 16.70, +2.6
Zn Zn Hg Ag Zn Zn Na Hg Zn Zn Hg Na Zn Zn Na Tl Zn Zn Tl Ag Zn Zn Na Ag, ×1, 16.70, +2.4
Zn Zn Na Ag Zn Zn Hg Ag Zn Zn Na Hg Zn Zn Tl Na Zn Zn Na Hg Zn Zn Tl Ag, ×1, 16.70, +2.7
Zn Zn Ag Tl Zn Zn Ag Na Zn Zn Na Hg Zn Zn Hg Na Zn Zn Na Hg Zn Zn Tl Ag, ×1, 16.70, +2.6
Zn Zn Na Tl Zn Zn Ag Na Zn Zn Na Hg Zn Zn Hg Ag Zn Zn Na Hg Zn Zn Tl Ag, ×1, 16.70, +2.7
Zn Zn Na Tl Zn Zn Ag Ag Zn Zn Na Hg Zn Zn Hg Na Zn Zn Na Tl Zn Zn Hg Ag, ×1, 16.70, +2.7
Zn Zn Na Na Zn Zn Tl Ag Zn Zn Ag Hg Zn Zn Hg Na Zn Zn Na Hg Zn Zn Tl Ag, ×1, 16.70, +2.7
Zn Zn Na Ag Zn Zn Tl Na Zn Zn Ag Tl Zn Zn Hg Na Zn Zn Na Hg Zn Zn Hg Ag, ×1, 16.70, +3.0
Zn Zn Na Na Zn Zn Hg Ag Zn Zn Ag Hg Zn Zn Tl Na Zn Zn Na Hg Zn Zn Tl Ag, ×1, 16.70, +3.0
Zn Zn Tl Ag Zn Zn Na Hg Zn Zn Hg Na Zn Zn Ag Tl Zn Zn Hg Na Zn Zn Na Ag, ×1, 16.70, +2.2
Zn Zn Na Hg Zn Zn Na Ag Zn Zn Ag Tl Zn Zn Hg Na Zn Zn Na Hg Zn Zn Tl Ag, ×1, 16.71, +2.4
Zn Zn Na Hg Zn Zn Ag Na Zn Zn Ag Hg Zn Zn Hg Na Zn Zn Na Tl Zn Zn Tl Ag, ×1, 16.70, +2.6
Zn Zn Hg Na Zn Zn Na Tl Zn Zn Tl Na Zn Zn Ag Hg Zn Zn Ag Na Zn Zn Ag Hg, ×1, 16.70, +2.9
Zn Zn Ag Tl Zn Zn Ag Na Zn Zn Na Tl Zn Zn Hg Na Zn Zn Na Hg Zn Zn Hg Ag, ×1, 16.70, +2.4
Zn Zn Na Ag Zn Zn Tl Ag Zn Zn Na Tl Zn Zn Hg Na Zn Zn Na Hg Zn Zn Hg Ag, ×1, 16.70, +2.4
Zn Zn Ag Hg Zn Zn Na Ag Zn Zn Na Tl Zn Zn Hg Na Zn Zn Na Tl Zn Zn Hg Ag, ×1, 16.70, +2.7
Zn Zn Hg Ag Zn Zn Na Tl Zn Zn Hg Na Zn Zn Ag Tl Zn Zn Hg Na Zn Zn Na Ag, ×1, 16.70, +2.8
Zn Zn Na Tl Zn Zn Tl Na Zn Zn Na Hg Zn Zn Hg Ag Zn Zn Ag Na Zn Zn Hg Ag, ×1, 16.71, +2.9
Zn Zn Na Hg Zn Zn Hg Na Zn Zn Na Tl Zn Zn Tl Ag Zn Zn Na Hg Zn Zn Ag Ag, ×1, 16.70, +2.8
Zn Zn Na Ag Zn Zn Hg Ag Zn Zn Na Hg Zn Zn Hg Na Zn Zn Na Tl Zn Zn Tl Ag, ×1, 16.70, +2.1
Zn Zn Na Na Zn Zn Tl Ag Zn Zn Na Hg Zn Zn Hg Na Zn Zn Ag Tl Zn Zn Hg Ag, ×1, 16.70, +2.4
Zn Zn Na Ag Zn Zn Hg Na Zn Zn Ag Tl Zn Zn Hg Na Zn Zn Na Tl Zn Zn Hg Ag, ×1, 16.70, +2.8
Zn Zn Na Na Zn Zn Hg Ag Zn Zn Na Tl Zn Zn Hg Ag Zn Zn Na Hg Zn Zn Tl Ag, ×1, 16.70, +2.6
Zn Zn Na Na Zn Zn Hg Ag Zn Zn Ag Hg Zn Zn Hg Na Zn Zn Na Tl Zn Zn Tl Ag, ×1, 16.70, +2.4
Zn Zn Ag Hg Zn Zn Na Na Zn Zn Ag Tl Zn Zn Tl Na Zn Zn Na Hg Zn Zn Hg Ag, ×1, 16.70, +2.8
Zn Zn Na Hg Zn Zn Na Na Zn Zn Ag Hg Zn Zn Hg Na Zn Zn Ag Tl Zn Zn Tl Ag, ×1, 16.70, +2.7
Zn Zn Na Ag Zn Zn Hg Ag Zn Zn Na Tl Zn Zn Hg Na Zn Zn Na Tl Zn Zn Hg Ag, ×1, 16.70, +2.0
Zn Zn Ag Na Zn Zn Hg Na Zn Zn Ag Tl Zn Zn Hg Na Zn Zn Na Hg Zn Zn Tl Ag, ×1, 16.71, +2.6
Zn Zn Na Na Zn Zn Hg Ag Zn Zn Ag Tl Zn Zn Hg Na Zn Zn Na Tl Zn Zn Hg Ag, ×1, 16.70, +2.6
Zn Zn Na Ag Zn Zn Hg Na Zn Zn Ag Hg Zn Zn Hg Na Zn Zn Na Tl Zn Zn Tl Ag, ×1, 16.71, +2.8
Zn Zn Na Hg Zn Zn Na Ag Zn Zn Na Hg Zn Zn Hg Na Zn Zn Ag Tl Zn Zn Tl Ag, ×1, 16.71, +2.5
Zn Zn Na Hg Zn Zn Tl Na Zn Zn Na Tl Zn Zn Hg Ag Zn Zn Na Ag Zn Zn Hg Ag, ×1, 16.70, +2.8
Zn Zn Tl Na Zn Zn Na Hg Zn Zn Tl Na Zn Zn Ag Hg Zn Zn Ag Na Zn Zn Ag Hg, ×1, 16.70, +2.4
Zn Zn Tl Na Zn Zn Na Hg Zn Zn Hg Na Zn Zn Ag Tl Zn Zn Ag Na Zn Zn Ag Hg, ×1, 16.70, +2.9
Zn Zn Na Hg Zn Zn Ag Ag Zn Zn Na Hg Zn Zn Tl Na Zn Zn Na Hg Zn Zn Tl Ag, ×1, 16.70, +2.9
Zn Zn Hg Na Zn Zn Ag Hg Zn Zn Ag Na Zn Zn Ag Tl Zn Zn Tl Na Zn Zn Na Hg, ×1, 16.71, +2.6
Zn Zn Na Hg Zn Zn Ag Na Zn Zn Ag Tl Zn Zn Tl Na Zn Zn Na Hg Zn Zn Hg Ag, ×1, 16.70, +2.8
Zn Zn Na Tl Zn Zn Hg Na Zn Zn Na Hg Zn Zn Tl Ag Zn Zn Na Ag Zn Zn Hg Ag, ×1, 16.70, +2.4
Zn Zn Hg Ag Zn Zn Ag Hg Zn Zn Hg Na Zn Zn Na Tl Zn Zn Tl Na Zn Zn Na Ag, ×1, 16.71, +2.9
Zn Zn Na Tl Zn Zn Tl Na Zn Zn Na Hg Zn Zn Hg Ag Zn Zn Na Ag Zn Zn Hg Ag, ×1, 16.70, +2.5
Zn Zn Hg Ag Zn Zn Na Hg Zn Zn Hg Na Zn Zn Ag Tl Zn Zn Tl Na Zn Zn Na Ag, ×1, 16.70, +2.3

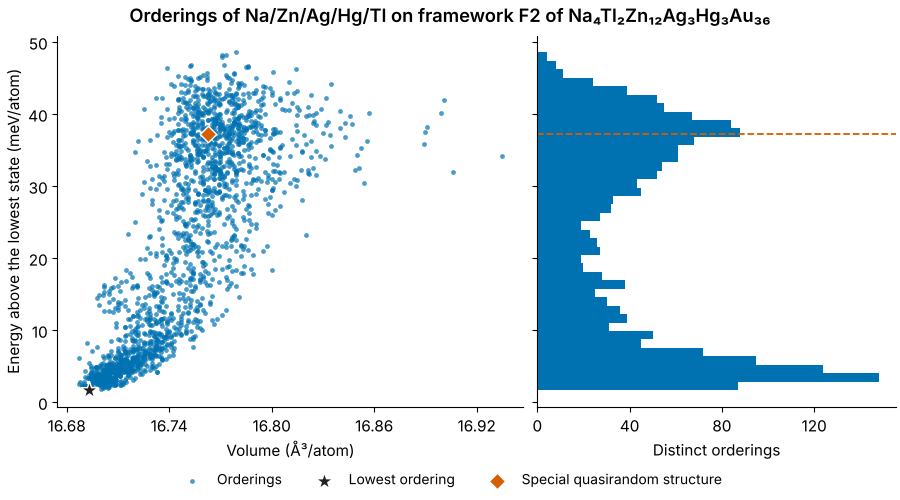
A sample of 1,890 orderings of Na/Zn/Ag/Hg/Tl in the 60-atom cell of framework F2, weighted towards low energies, lies from +1.7 to +48.6 meV/atom once relaxed. The special quasirandom structure lies at +37.2.
